# Piezoelectricity, polarisation and second harmonics: CoSn4S2N2O12, polymorph S6

The nominal charges in CoSn4S2N2O12 are Co +2, Sn +4, S +6, N -3 and O -2.

## Strained cells

The point group m has no inversion centre, so a strain can polarise the crystal. The relaxed cell was strained in each of the six ways, in both senses, with the atoms held at their fractional places. Each cell gave its polarisation as a Berry phase, its stress and its forces, in r²SCAN+rVV10 with a Hubbard U of 4.58 eV on Co in our DFT code, on a mesh of 7×5×2 k-points. Shears are engineering strains, and a positive stress is a tension. The phases are along the cell's three vectors, in cycles, and only their changes mean anything. For each cell our DFT code printed the axis, the mesh, and the electronic, ionic and total phases, and returned the stress in GPa, as xx, yy, zz, yz, xz and xy, and the forces in eV/Å:

```
strain xx +1%
b1 7×5×2 0.86924413 177.89510517 178.76434931
b2 7×5×2 0.23281083 172.76368470 172.99649552
b3 7×5×2 -0.98245671 184.98946598 184.00700928
stress 2.0739 1.1269 1.1379 0.0000 0.1129 0.0000
N1 -0.89604 0.00027 -0.60647
N2 0.89716 -0.00027 0.60856
N3 -0.00016 -0.00231 0.00031
N4 -0.00016 0.00228 0.00031
O1 -0.02360 -0.00001 0.01521
O2 -0.02586 0.00373 -0.00991
O3 0.03272 -0.00270 0.01063
O4 -0.04427 0.00000 -0.00095
O5 0.07109 -0.01198 0.00899
O6 -0.05331 0.01596 -0.02835
O7 0.14764 -0.14207 0.03553
O8 0.07110 0.01192 0.00901
O9 -0.15536 0.15019 -0.03993
O10 0.08667 -0.10959 0.02027
O11 -0.02586 -0.00373 -0.00991
O12 0.08342 0.00003 -0.07193
O13 0.03272 0.00270 0.01063
O14 0.03062 0.00001 -0.00922
O15 0.04328 0.00001 -0.02080
O16 -0.05241 -0.00001 0.02092
O17 -0.36336 -0.00010 0.26669
O18 -0.05331 -0.01593 -0.02836
O19 0.14763 0.14207 0.03565
O20 -0.04913 0.00002 -0.03273
O21 -0.15539 -0.15018 -0.04006
O22 0.08669 0.10959 0.02036
O23 -0.02556 0.00000 0.00253
O24 -0.03478 -0.00001 0.01405
S1 0.08836 -0.00002 0.01695
S2 0.30919 0.00000 0.07366
S3 0.04640 0.00005 -0.12271
S4 -0.15158 0.00006 -0.19729
Co1 0.01272 -0.00150 0.00945
Co2 0.01277 0.00152 0.00944
Sn1 -0.00857 0.00000 0.00734
Sn2 0.01581 0.00824 0.00779
Sn3 -0.05013 -0.00003 0.06539
Sn4 -0.01183 -0.03919 -0.04851
Sn5 -0.00454 0.00000 -0.00594
Sn6 0.01581 -0.00825 0.00778
Sn7 -0.03473 -0.00002 0.04413
Sn8 -0.01183 0.03923 -0.04847

strain xx -1%
b1 7×5×2 0.87804117 177.89510515 178.77314632
b2 7×5×2 0.23304981 172.76368470 172.99673450
b3 7×5×2 -0.98293602 184.98946598 184.00652996
stress -2.1664 -1.2235 -1.2458 0.0000 -0.1152 0.0000
N1 0.93687 -0.00029 0.64734
N2 -0.93806 0.00029 -0.64976
N3 0.00024 -0.00014 0.00003
N4 0.00024 0.00012 0.00003
O1 0.02037 0.00001 -0.01197
O2 0.02290 -0.00360 0.00719
O3 -0.02990 0.00285 -0.00739
O4 0.04304 0.00000 0.00385
O5 -0.07415 0.01238 -0.01073
O6 0.05294 -0.01662 0.02809
O7 -0.14989 0.14926 -0.04006
O8 -0.07414 -0.01241 -0.01074
O9 0.15766 -0.15321 0.04153
O10 -0.08266 0.11091 -0.01428
O11 0.02290 0.00360 0.00719
O12 -0.08568 -0.00003 0.07566
O13 -0.02990 -0.00285 -0.00739
O14 -0.02805 0.00000 0.00711
O15 -0.04142 -0.00001 0.01948
O16 0.05089 0.00001 -0.01882
O17 0.37999 0.00011 -0.28715
O18 0.05295 0.01660 0.02811
O19 -0.14995 -0.14926 -0.04017
O20 0.04864 -0.00002 0.03436
O21 0.15769 0.15321 0.04166
O22 -0.08268 -0.11091 -0.01438
O23 0.02194 0.00000 0.00141
O24 0.04476 0.00000 -0.01989
S1 -0.08957 -0.00001 -0.01848
S2 -0.31427 0.00000 -0.07580
S3 -0.05174 -0.00001 0.13653
S4 0.14120 -0.00006 0.20445
Co1 -0.01541 0.00368 -0.00666
Co2 -0.01539 -0.00364 -0.00666
Sn1 0.00908 0.00000 -0.00785
Sn2 -0.01787 -0.00928 -0.00988
Sn3 0.05535 0.00003 -0.07231
Sn4 0.01217 0.04008 0.05054
Sn5 0.00604 0.00000 0.00490
Sn6 -0.01787 0.00929 -0.00988
Sn7 0.03857 0.00002 -0.04969
Sn8 0.01216 -0.04012 0.05050

strain yy +1%
b1 7×5×2 0.88401730 177.89510517 178.77912247
b2 7×5×2 0.23335695 172.76368470 172.99704165
b3 7×5×2 -0.98355029 184.98946598 184.00591569
stress 1.1202 3.7916 0.8068 0.0006 0.0708 -0.0001
N1 0.00461 -0.00001 0.00316
N2 -0.00289 0.00000 -0.00035
N3 -0.00043 1.56472 0.00102
N4 -0.00053 -1.56475 -0.00020
O1 -0.04532 -0.00002 0.02980
O2 -0.04872 -0.01180 -0.03188
O3 0.05408 -0.00689 0.04002
O4 -0.08247 -0.00004 0.05307
O5 0.09873 0.04952 0.07012
O6 -0.04627 0.03940 -0.01001
O7 0.21098 -0.45834 -0.00887
O8 0.09875 -0.04970 0.07011
O9 -0.24887 0.57952 -0.06771
O10 0.11783 -0.32374 0.06963
O11 -0.04871 0.01190 -0.03186
O12 0.10369 0.00013 -0.11188
O13 0.05408 0.00679 0.04003
O14 0.04219 0.00003 -0.01995
O15 0.05579 0.00004 -0.03504
O16 -0.05043 -0.00003 0.02089
O17 -0.02716 -0.00002 -0.01407
O18 -0.04626 -0.03938 -0.01006
O19 0.21098 0.45828 -0.00855
O20 0.01019 0.00004 -0.02045
O21 -0.24882 -0.57929 -0.06811
O22 0.11776 0.32353 0.06979
O23 -0.04930 -0.00005 0.04995
O24 -0.05462 -0.00003 0.04201
S1 0.08455 -0.00004 0.01429
S2 0.49097 -0.00020 0.09453
S3 -0.36487 -0.00001 0.07226
S4 -0.18915 0.00035 -0.27586
Co1 -0.05419 0.03133 0.03092
Co2 -0.05416 -0.03133 0.03089
Sn1 -0.00261 0.00000 -0.00900
Sn2 0.01205 0.00796 -0.00960
Sn3 -0.05854 0.00004 -0.01326
Sn4 0.00251 0.11049 -0.03092
Sn5 -0.00220 0.00002 -0.01968
Sn6 0.01206 -0.00795 -0.00960
Sn7 -0.05772 -0.00001 0.03547
Sn8 0.00242 -0.11049 -0.03101

strain yy -1%
b1 7×5×2 0.86294093 177.89510517 178.75804610
b2 7×5×2 0.23251572 172.76368470 172.99620042
b3 7×5×2 -0.98186662 184.98946598 184.00759936
stress -1.2314 -4.1149 -0.8766 -0.0007 -0.0772 0.0001
N1 -0.00383 0.00000 -0.00247
N2 0.00194 0.00000 -0.00093
N3 0.00054 -1.69448 -0.00082
N4 0.00065 1.69445 0.00054
O1 0.05377 0.00004 -0.03730
O2 0.05783 0.01230 0.04075
O3 -0.06343 0.00713 -0.04824
O4 0.09346 0.00005 -0.06064
O5 -0.11154 -0.05088 -0.07954
O6 0.05604 -0.04210 0.01680
O7 -0.23060 0.49158 0.00824
O8 -0.11156 0.05108 -0.07953
O9 0.27281 -0.61967 0.07466
O10 -0.12862 0.34871 -0.07573
O11 0.05783 -0.01242 0.04073
O12 -0.11647 -0.00016 0.12795
O13 -0.06343 -0.00700 -0.04825
O14 -0.05130 -0.00004 0.02808
O15 -0.06598 -0.00005 0.04420
O16 0.05926 0.00004 -0.02797
O17 0.02912 0.00002 0.01265
O18 0.05603 0.04206 0.01685
O19 -0.23063 -0.49153 0.00789
O20 -0.01268 -0.00005 0.01937
O21 0.27274 0.61941 0.07510
O22 -0.12853 -0.34845 -0.07590
O23 0.05881 0.00007 -0.05983
O24 0.04847 0.00001 -0.03660
S1 -0.09058 0.00002 -0.01413
S2 -0.53746 0.00023 -0.10763
S3 0.40178 0.00002 -0.07080
S4 0.21119 -0.00038 0.28945
Co1 0.05931 -0.03320 -0.03082
Co2 0.05930 0.03325 -0.03079
Sn1 0.00381 0.00000 0.00755
Sn2 -0.01314 -0.00927 0.00834
Sn3 0.06075 -0.00005 0.01449
Sn4 -0.00325 -0.11865 0.03142
Sn5 0.00214 -0.00002 0.01973
Sn6 -0.01314 0.00926 0.00834
Sn7 0.06177 0.00002 -0.03670
Sn8 -0.00315 0.11864 0.03151

strain zz +1%
b1 7×5×2 0.86093065 177.89510517 178.75603581
b2 7×5×2 0.23224192 172.76368470 172.99592662
b3 7×5×2 -0.98131963 184.98946598 184.00814635
stress 1.1397 0.8059 1.7578 0.0001 0.0513 0.0000
N1 -0.43041 0.00012 -0.28186
N2 0.42592 -0.00013 0.28695
N3 0.00083 -0.00005 0.00044
N4 0.00083 0.00002 0.00044
O1 0.00586 0.00003 -0.02428
O2 -0.00874 0.00313 -0.01319
O3 -0.00081 0.00121 -0.00844
O4 0.02928 0.00005 -0.06260
O5 0.00065 0.00780 -0.04184
O6 0.00189 -0.01244 0.02909
O7 -0.02789 0.02493 0.07837
O8 0.00063 -0.00767 -0.04188
O9 -0.02156 0.02336 -0.01490
O10 0.00265 -0.05149 0.00713
O11 -0.00875 -0.00319 -0.01321
O12 0.08899 -0.00006 -0.11306
O13 -0.00081 -0.00113 -0.00844
O14 -0.00327 -0.00003 0.00700
O15 0.01377 -0.00002 -0.00778
O16 -0.00911 0.00003 -0.00560
O17 -0.27442 -0.00012 0.42070
O18 0.00188 0.01241 0.02911
O19 -0.02791 -0.02498 0.07840
O20 -0.00553 0.00007 -0.28238
O21 -0.02163 -0.02349 -0.01496
O22 0.00273 0.05163 0.00727
O23 0.00553 0.00002 0.04277
O24 0.03058 0.00001 -0.00981
S1 -0.04682 -0.00005 0.12391
S2 0.04473 0.00011 0.01234
S3 0.30131 0.00008 -0.15572
S4 -0.06991 -0.00012 -0.25926
Co1 0.09154 -0.02250 0.06528
Co2 0.09154 0.02248 0.06530
Sn1 -0.00605 0.00000 0.02133
Sn2 0.00167 -0.00253 0.02136
Sn3 -0.12076 -0.00008 0.11722
Sn4 -0.02977 0.00323 -0.04456
Sn5 0.00515 -0.00001 -0.00083
Sn6 0.00167 0.00251 0.02136
Sn7 -0.00578 0.00000 0.01342
Sn8 -0.02970 -0.00317 -0.04457

strain zz -1%
b1 7×5×2 0.88635438 177.89510517 178.78145955
b2 7×5×2 0.23364646 172.76368470 172.99733116
b3 7×5×2 -0.98412877 184.98946598 184.00533722
stress -1.2440 -0.8772 -1.8733 -0.0002 -0.0519 0.0000
N1 0.44258 -0.00013 0.28235
N2 -0.43745 0.00013 -0.28840
N3 -0.00095 -0.00242 -0.00008
N4 -0.00096 0.00240 -0.00009
O1 -0.01176 -0.00003 0.03203
O2 0.00491 -0.00313 0.00888
O3 0.00598 -0.00117 0.01479
O4 -0.03640 -0.00006 0.07182
O5 0.00229 -0.00885 0.04849
O6 -0.00670 0.01356 -0.03574
O7 0.02992 -0.02613 -0.08208
O8 0.00232 0.00868 0.04854
O9 0.02320 -0.02340 0.01606
O10 0.00368 0.05000 -0.00150
O11 0.00493 0.00320 0.00890
O12 -0.09420 0.00007 0.11539
O13 0.00598 0.00109 0.01479
O14 0.00826 0.00004 -0.01227
O15 -0.01019 0.00004 0.00308
O16 0.00423 -0.00004 0.01229
O17 0.29260 0.00013 -0.44345
O18 -0.00668 -0.01352 -0.03577
O19 0.02992 0.02618 -0.08210
O20 0.01474 -0.00009 0.30458
O21 0.02328 0.02353 0.01613
O22 0.00358 -0.05015 -0.00164
O23 -0.01047 -0.00003 -0.04051
O24 -0.02895 -0.00001 0.00771
S1 0.05414 0.00003 -0.13515
S2 -0.04858 -0.00011 -0.01338
S3 -0.32485 -0.00006 0.15199
S4 0.06416 0.00012 0.26299
Co1 -0.10247 0.02308 -0.07132
Co2 -0.10244 -0.02301 -0.07135
Sn1 0.00647 0.00000 -0.02260
Sn2 -0.00183 0.00193 -0.02261
Sn3 0.13264 0.00008 -0.12350
Sn4 0.03316 -0.00524 0.04751
Sn5 -0.00618 0.00001 0.00137
Sn6 -0.00182 -0.00191 -0.02261
Sn7 0.00685 0.00000 -0.01106
Sn8 0.03308 0.00518 0.04752

strain yz +2%
b1 7×5×2 0.87347625 177.89510517 178.76858142
b2 7×5×2 0.23273908 172.76368470 172.99642378
b3 7×5×2 -0.98270711 184.98946598 184.00675886
stress -0.0448 -0.0510 -0.0458 1.3567 0.0001 0.1673
N1 -0.00127 0.00076 -0.00059
N2 0.00107 -0.00331 0.00084
N3 -0.00076 0.00932 -0.00241
N4 0.00084 -0.00745 0.00278
O1 0.00413 0.05270 -0.00269
O2 0.01476 -0.09379 0.02058
O3 0.00048 0.08743 0.00159
O4 0.00332 0.08401 -0.00264
O5 0.02815 0.14760 0.03453
O6 0.01918 -0.00959 -0.01827
O7 0.00626 0.01251 -0.05830
O8 -0.03888 0.15089 -0.04564
O9 0.09835 -0.17297 0.05365
O10 -0.10972 0.19213 -0.12385
O11 -0.00690 -0.09417 -0.01188
O12 -0.00738 -0.26630 0.00784
O13 -0.00716 0.08656 -0.00819
O14 -0.00346 -0.07602 0.00374
O15 -0.00413 -0.08426 0.00374
O16 0.00353 0.07290 -0.00301
O17 0.00244 0.08424 -0.00051
O18 -0.01217 -0.01071 0.02192
O19 -0.01018 0.01677 0.05591
O20 0.00303 -0.09094 -0.00213
O21 -0.09650 -0.17659 -0.05498
O22 0.10764 0.18669 0.12901
O23 0.00273 0.10401 -0.00520
O24 -0.00162 0.01634 0.00335
S1 0.00195 0.02882 -0.00128
S2 -0.00157 0.29869 0.00435
S3 0.00000 0.05781 0.00266
S4 0.00602 -0.57386 0.00390
Co1 0.02140 0.01497 -0.01297
Co2 -0.02475 0.01478 0.01211
Sn1 -0.00041 0.02004 -0.00133
Sn2 0.00357 -0.00591 0.00193
Sn3 0.00449 -0.09310 -0.00118
Sn4 -0.10543 0.01772 0.00969
Sn5 0.00052 -0.02696 0.00031
Sn6 -0.00395 -0.00624 -0.00452
Sn7 -0.00007 0.00690 -0.00438
Sn8 0.10246 0.02757 -0.00845

strain yz -2%
b1 7×5×2 0.87343997 177.89510517 178.76854514
b2 7×5×2 0.23313017 172.76368470 172.99681487
b3 7×5×2 -0.98270368 184.98946596 184.00676228
stress -0.0447 -0.0537 -0.0464 -1.3567 0.0001 -0.1673
N1 -0.00206 -0.00076 -0.00111
N2 0.00185 0.00330 0.00136
N3 0.00084 0.00486 0.00281
N4 -0.00076 -0.00677 -0.00245
O1 0.00422 -0.05272 -0.00283
O2 -0.00681 0.09421 -0.01176
O3 -0.00727 -0.08656 -0.00836
O4 0.00350 -0.08402 -0.00289
O5 -0.03907 -0.15093 -0.04595
O6 -0.01208 0.01062 0.02200
O7 -0.01057 -0.01602 0.05603
O8 0.02798 -0.14757 0.03422
O9 -0.09613 0.17576 -0.05475
O10 0.10745 -0.18637 0.12876
O11 0.01485 0.09377 0.02070
O12 -0.00741 0.26632 0.00807
O13 0.00038 -0.08746 0.00142
O14 -0.00354 0.07603 0.00385
O15 -0.00420 0.08427 0.00386
O16 0.00360 -0.07292 -0.00312
O17 0.00208 -0.08424 0.00010
O18 0.01928 0.00970 -0.01819
O19 0.00587 -0.01326 -0.05817
O20 0.00299 0.09093 -0.00251
O21 0.09875 0.17386 0.05386
O22 -0.10994 -0.19249 -0.12411
O23 0.00282 -0.10402 -0.00531
O24 -0.00149 -0.01635 0.00326
S1 0.00173 -0.02882 -0.00113
S2 -0.00232 -0.29873 0.00397
S3 0.00109 -0.05780 0.00229
S4 0.00624 0.57389 0.00438
Co1 -0.02450 -0.01486 0.01219
Co2 0.02165 -0.01487 -0.01290
Sn1 -0.00042 -0.02004 -0.00130
Sn2 -0.00397 0.00623 -0.00447
Sn3 0.00440 0.09311 -0.00092
Sn4 0.10240 -0.02775 -0.00851
Sn5 0.00054 0.02696 0.00036
Sn6 0.00356 0.00592 0.00198
Sn7 0.00002 -0.00690 -0.00443
Sn8 -0.10549 -0.01754 0.00966

strain xz +2%
b1 7×5×2 0.87974370 177.89510515 178.77484885
b2 7×5×2 0.23467101 172.76368470 172.99835571
b3 7×5×2 -0.98616976 184.98946597 184.00329621
stress 0.1315 0.0944 0.0120 0.0000 2.8010 -0.0003
N1 -1.20059 0.00037 -0.84479
N2 1.20354 -0.00037 0.83443
N3 0.00201 0.00277 0.00157
N4 0.00202 -0.00280 0.00156
O1 -0.03725 -0.00007 0.06676
O2 0.03632 -0.00248 0.05360
O3 -0.02936 -0.00236 -0.04694
O4 -0.06539 -0.00012 0.13948
O5 0.02379 0.02718 0.00672
O6 -0.00369 0.00908 0.05911
O7 0.08830 -0.01429 0.00594
O8 0.02379 -0.02703 0.00666
O9 -0.07509 0.08179 -0.03067
O10 -0.00009 -0.06288 -0.04289
O11 0.03633 0.00234 0.05361
O12 -0.15971 0.00000 0.19270
O13 -0.02935 0.00250 -0.04694
O14 0.04593 0.00007 -0.06815
O15 0.01954 0.00007 -0.03507
O16 -0.01934 -0.00007 0.06687
O17 0.66984 0.00018 -0.65189
O18 -0.00372 -0.00920 0.05910
O19 0.08864 0.01471 0.00595
O20 -0.17706 0.00006 -0.17209
O21 -0.07539 -0.08225 -0.03082
O22 0.00011 0.06319 -0.04277
O23 -0.06468 -0.00007 0.09258
O24 0.12105 0.00000 -0.04697
S1 0.09598 0.00013 -0.14840
S2 0.12221 0.00046 0.07540
S3 -0.29823 -0.00054 0.58261
S4 -0.52863 -0.00025 -0.02352
Co1 0.00209 0.02539 0.28592
Co2 0.00209 -0.02573 0.28587
Sn1 0.01053 0.00000 -0.02714
Sn2 0.01816 0.01132 -0.01382
Sn3 0.20427 0.00011 -0.35759
Sn4 -0.07854 -0.08368 -0.07761
Sn5 -0.00059 0.00000 -0.01367
Sn6 0.01815 -0.01130 -0.01383
Sn7 0.09053 -0.00001 -0.06341
Sn8 -0.07851 0.08376 -0.07744

strain xz -2%
b1 7×5×2 0.86755278 177.89510513 178.76265791
b2 7×5×2 0.23120122 172.76368470 172.99488592
b3 7×5×2 -0.97924729 184.98946596 184.01021867
stress -0.3243 -0.2012 -0.1944 0.0000 -2.7986 0.0002
N1 1.29768 -0.00041 0.89815
N2 -1.30094 0.00040 -0.88863
N3 -0.00183 -0.00505 -0.00165
N4 -0.00184 0.00502 -0.00165
O1 0.02487 0.00006 -0.05258
O2 -0.04878 0.00152 -0.06639
O3 0.04167 0.00293 0.06142
O4 0.05114 0.00010 -0.11921
O5 -0.02132 -0.02925 0.00509
O6 -0.00582 -0.00959 -0.07330
O7 -0.07908 0.01302 -0.02067
O8 -0.02132 0.02908 0.00516
O9 0.07574 -0.08010 0.02973
O10 0.01275 0.06059 0.05626
O11 -0.04878 -0.00137 -0.06640
O12 0.15383 0.00001 -0.18297
O13 0.04167 -0.00309 0.06141
O14 -0.03380 -0.00005 0.05328
O15 -0.00960 -0.00005 0.02322
O16 0.00939 0.00006 -0.05323
O17 -0.59913 -0.00015 0.59060
O18 -0.00579 0.00973 -0.07329
O19 -0.07943 -0.01343 -0.02067
O20 0.20060 -0.00007 0.19156
O21 0.07604 0.08059 0.02988
O22 0.01255 -0.06092 0.05614
O23 0.05096 0.00006 -0.08083
O24 -0.10483 0.00000 0.03821
S1 -0.08774 -0.00014 0.13544
S2 -0.12532 -0.00048 -0.06997
S3 0.21884 0.00053 -0.53334
S4 0.51059 0.00027 0.04125
Co1 -0.03011 -0.02132 -0.29372
Co2 -0.03010 0.02168 -0.29367
Sn1 -0.00943 0.00000 0.02371
Sn2 -0.02154 -0.01217 0.01007
Sn3 -0.18030 -0.00010 0.33335
Sn4 0.08347 0.08898 0.08576
Sn5 0.00220 0.00000 0.01523
Sn6 -0.02153 0.01215 0.01009
Sn7 -0.07905 0.00002 0.05162
Sn8 0.08343 -0.08907 0.08559

strain xy +2%
b1 7×5×2 0.87337132 177.89510517 178.76847649
b2 7×5×2 0.24378014 172.76368470 173.00746483
b3 7×5×2 -0.98268116 184.98946598 184.00678482
stress -0.0752 -0.1177 -0.0484 0.1675 -0.0027 2.1556
N1 -0.00368 0.00742 -0.00248
N2 0.00351 -0.00309 0.00216
N3 -0.00409 0.00567 0.00191
N4 0.00418 -0.00868 -0.00152
O1 0.00464 -0.11383 -0.00351
O2 -0.00258 -0.10928 -0.00305
O3 -0.01138 0.12394 -0.00587
O4 0.00701 -0.16281 -0.00373
O5 -0.01515 0.19132 0.04484
O6 0.03708 -0.10606 0.00854
O7 -0.45696 0.56836 0.01212
O8 -0.00128 0.19199 -0.05406
O9 0.37614 -0.65466 0.11047
O10 -0.24377 0.35119 -0.08361
O11 0.01207 -0.11032 0.00945
O12 -0.00478 0.18591 0.00630
O13 0.00153 0.12378 -0.00035
O14 -0.00486 0.09965 0.00285
O15 -0.00567 0.13243 0.00395
O16 0.00504 -0.12294 -0.00300
O17 0.00264 -0.15632 -0.00164
O18 -0.02450 -0.10131 -0.00249
O19 0.41523 0.51706 -0.01316
O20 -0.00558 -0.02877 0.00030
O21 -0.34948 -0.60317 -0.10022
O22 0.23031 0.32323 0.07723
O23 0.00468 -0.08489 -0.00277
O24 -0.00145 -0.02787 0.00104
S1 -0.01035 0.20161 0.00013
S2 -0.02609 1.24689 -0.00999
S3 0.03846 -0.81868 -0.00362
S4 0.01343 -0.67323 0.01445
Co1 0.01804 -0.15909 0.03728
Co2 -0.00034 -0.15173 -0.03840
Sn1 0.00087 -0.01541 0.00032
Sn2 0.01922 0.02012 0.00652
Sn3 0.00059 -0.05742 -0.00024
Sn4 -0.02763 0.02043 -0.12991
Sn5 -0.00016 -0.00406 0.00011
Sn6 -0.02127 0.02332 -0.00683
Sn7 0.00242 -0.08605 -0.00099
Sn8 0.02398 0.02534 0.13151

strain xy -2%
b1 7×5×2 0.87337374 177.89510510 178.76847884
b2 7×5×2 0.22206742 172.76368470 172.98575212
b3 7×5×2 -0.98268369 184.98946598 184.00678229
stress -0.0751 -0.1174 -0.0485 -0.1676 -0.0022 -2.1556
N1 -0.00480 -0.00741 -0.00326
N2 0.00463 0.00307 0.00293
N3 0.00418 0.00843 -0.00151
N4 -0.00409 -0.00547 0.00190
O1 0.00462 0.11384 -0.00338
O2 0.01212 0.11031 0.00958
O3 0.00149 -0.12378 -0.00050
O4 0.00698 0.16282 -0.00351
O5 -0.00127 -0.19194 -0.05421
O6 -0.02449 0.10132 -0.00236
O7 0.41526 -0.51706 -0.01356
O8 -0.01515 -0.19138 0.04467
O9 -0.34948 0.60328 -0.09976
O10 0.23029 -0.32332 0.07693
O11 -0.00253 0.10927 -0.00291
O12 -0.00492 -0.18592 0.00631
O13 -0.01141 -0.12393 -0.00602
O14 -0.00484 -0.09965 0.00273
O15 -0.00567 -0.13243 0.00382
O16 0.00503 0.12295 -0.00286
O17 0.00311 0.15632 -0.00197
O18 0.03709 0.10604 0.00868
O19 -0.45694 -0.56837 0.01169
O20 -0.00574 0.02876 0.00017
O21 0.37613 0.65454 0.11097
O22 -0.24380 -0.35108 -0.08393
O23 0.00464 0.08490 -0.00264
O24 -0.00136 0.02786 0.00103
S1 -0.01029 -0.20163 -0.00014
S2 -0.02610 -1.24688 -0.01092
S3 0.03837 0.81870 -0.00256
S4 0.01307 0.67320 0.01497
Co1 -0.00031 0.15181 -0.03804
Co2 0.01807 0.15906 0.03763
Sn1 0.00088 0.01541 0.00032
Sn2 -0.02126 -0.02330 -0.00685
Sn3 0.00074 0.05741 -0.00046
Sn4 0.02391 -0.02553 0.13142
Sn5 -0.00016 0.00406 0.00010
Sn6 0.01924 -0.02014 0.00649
Sn7 0.00250 0.08605 -0.00097
Sn8 -0.02769 -0.02024 -0.12998
```

A change of one cycle is a polarisation of one electron's charge times that vector over the volume. For the strain zz the phases change by -0.02542, -0.00140, 0.00281 over 2%. Multiplying by the unstrained vectors, dividing by 590.01 Å³ and by the strain, and taking 1 e/Å² as 16.022 C/m² gives -0.159, 0.000, 0.075 C/m² along x, y and z. Here and below a 3×6 matrix has the polarisation along x, y and z as rows and the strains xx, yy, zz, yz, xz and xy as columns. With the atoms held, and averaged over the symmetry, the piezoelectric tensor e in C/m² is:

```
-0.055   0.132  -0.159   0.000   0.036   0.000
 0.000   0.000   0.000  -0.002   0.000   0.095
 0.013  -0.045   0.075   0.000  -0.092   0.000
```

Real atoms don't stay put. The strain's forces on them, Λ, shift them by Φ⁻¹Λ, where Φ is the force constants, and the Born charges turn those shifts into a polarisation. The shifts, in Å for a strain of 1, are the following for one atom of each site, along x, y and z:

| Site | xx | yy | zz | yz | xz | xy |
| --- | --- | --- | --- | --- | --- | --- |
| N1 | -0.26 0.00 1.15 | -0.17 -0.01 0.99 | -4.47 0.00 5.47 | 0.00 8.17 0.00 | 4.07 0.00 -1.39 | 0.00 3.85 0.00 |
| N2 | 1.69 0.00 -0.39 | 1.13 0.00 -0.92 | 1.12 0.00 -2.07 | 0.00 0.82 0.00 | 3.68 0.00 0.07 | 0.00 -2.39 0.00 |
| N3 | 0.83 0.00 1.71 | 0.05 0.54 0.81 | 1.46 0.00 0.85 | -0.15 2.47 -2.78 | 1.79 0.00 0.83 | 0.41 0.16 -0.48 |
| O1 | -1.07 0.00 -3.44 | -0.46 0.00 -2.49 | -0.35 0.00 -3.17 | 0.00 -3.45 0.00 | -3.52 0.00 -0.11 | 0.00 -0.49 0.00 |
| O2 | -1.07 0.04 -1.33 | -0.64 0.02 -1.11 | -0.29 0.01 -2.33 | 0.00 -2.92 -0.02 | -2.93 0.01 -0.05 | -0.06 -0.42 -0.01 |
| O3 | 0.90 -0.01 -1.88 | 1.11 -0.08 -1.08 | -0.13 -0.04 -0.89 | -0.01 -1.17 0.02 | -1.20 0.00 -0.08 | -0.02 0.49 0.07 |
| O4 | -0.74 0.00 -0.32 | -0.38 0.00 0.41 | -0.40 0.00 1.26 | 0.00 1.04 0.00 | 1.01 0.00 -0.04 | 0.00 -0.43 0.00 |
| O5 | 0.21 -0.37 2.09 | 0.52 0.05 2.18 | 0.17 0.14 3.02 | 0.01 3.38 -0.03 | 3.22 0.00 0.02 | -0.28 0.79 0.08 |
| O6 | -0.46 0.04 0.72 | -0.31 0.16 1.11 | -0.30 -0.01 2.21 | 0.01 1.85 0.00 | 1.82 0.00 -0.10 | -0.05 -0.53 0.09 |
| O7 | -0.66 -0.15 5.58 | -0.28 -1.14 4.12 | 0.17 0.04 5.20 | 0.00 6.10 0.04 | 5.71 0.01 0.06 | -0.41 1.38 0.12 |
| O9 | 0.86 -0.05 -2.61 | -1.37 1.22 -3.17 | 1.36 -0.04 -4.81 | 0.34 -6.53 1.03 | -4.73 -0.01 0.17 | -1.14 -2.34 -1.08 |
| O10 | 1.08 -0.10 -4.98 | 0.28 -0.99 -3.25 | -0.18 0.01 -5.09 | -0.05 -5.74 -0.03 | -5.58 0.02 -0.21 | -0.69 0.01 0.30 |
| O12 | 1.76 0.00 -2.50 | 1.28 0.01 -2.70 | 0.17 0.00 -4.29 | 0.00 -5.36 0.00 | -5.21 0.00 0.04 | 0.00 0.77 0.00 |
| O14 | 0.75 0.00 -0.16 | 1.10 0.00 0.15 | -0.18 0.00 -0.11 | 0.00 -0.55 0.00 | -0.58 0.00 -0.09 | 0.00 0.48 0.00 |
| O15 | 0.77 0.00 -0.24 | 1.06 0.00 -0.04 | -0.16 0.00 -0.04 | 0.00 -0.55 0.00 | -0.58 0.00 -0.08 | 0.00 0.58 0.00 |
| O16 | -0.67 0.00 0.15 | -0.47 0.00 0.38 | -0.35 0.00 1.12 | 0.00 1.17 0.00 | 1.11 0.00 -0.04 | 0.00 -0.45 0.00 |
| O17 | -1.54 0.00 6.74 | 0.06 -0.01 4.79 | -0.59 0.00 4.89 | 0.00 7.06 0.00 | 6.58 0.00 -0.12 | 0.00 0.22 0.00 |
| O20 | -1.81 0.00 6.33 | -0.35 -0.01 4.68 | 0.68 0.00 2.79 | 0.00 4.73 0.00 | 4.45 0.00 -0.05 | 0.00 0.10 0.00 |
| O23 | -1.22 0.00 -3.74 | -0.85 0.00 -2.45 | -0.27 0.00 -2.86 | 0.00 -3.50 0.00 | -3.51 0.00 -0.09 | 0.00 -0.30 0.00 |
| O24 | 0.74 0.00 -2.64 | 0.17 0.01 -2.57 | -0.18 0.00 -4.47 | 0.00 -5.19 0.00 | -5.03 0.00 -0.01 | 0.00 0.05 0.00 |
| S1 | 0.52 0.00 1.77 | 0.34 0.00 1.82 | 0.30 0.00 4.94 | 0.00 4.79 0.00 | 4.61 0.00 -0.13 | 0.00 0.65 0.00 |
| S2 | 1.72 0.00 -2.77 | -1.03 0.01 -4.39 | 1.26 0.00 -3.82 | 0.00 -6.70 0.00 | -4.75 0.00 1.08 | 0.00 -0.76 0.00 |
| S3 | -1.37 0.00 6.00 | -0.51 -0.01 4.25 | 0.24 0.00 4.69 | 0.00 6.11 0.00 | 5.70 0.00 -0.02 | 0.00 0.79 0.00 |
| S4 | 0.08 0.00 -4.33 | 0.38 0.01 -3.39 | -0.25 0.00 -5.54 | 0.00 -6.17 0.00 | -6.17 0.00 -0.14 | 0.00 -0.44 0.00 |
| Co1 | -1.28 -0.37 4.05 | -1.02 -0.10 3.53 | 0.43 -0.01 4.19 | -0.01 4.83 0.06 | 4.58 -0.03 0.18 | -0.60 -0.84 0.61 |
| Sn1 | -0.11 0.00 -1.70 | 0.29 0.00 -1.32 | -0.22 0.00 -1.56 | 0.00 -2.00 0.00 | -2.03 0.00 -0.07 | 0.00 0.05 0.00 |
| Sn2 | 0.05 0.05 -0.34 | 0.33 0.06 0.05 | -0.25 -0.05 0.67 | 0.00 0.30 0.01 | 0.27 0.00 -0.06 | 0.09 0.07 0.00 |
| Sn3 | 0.12 0.00 0.90 | 0.37 0.00 0.98 | -0.34 0.00 2.99 | 0.00 2.55 0.00 | 2.49 0.00 -0.08 | 0.00 0.00 0.00 |
| Sn4 | -0.04 -0.13 -3.21 | 0.32 0.17 -2.52 | -0.26 0.07 -3.72 | 0.01 -4.37 -0.06 | -4.37 0.01 -0.06 | -0.28 0.10 -0.07 |
| Sn5 | -0.02 0.00 -1.80 | 0.28 0.00 -1.15 | -0.26 0.00 -1.49 | 0.00 -2.06 0.00 | -2.07 0.00 -0.05 | 0.00 -0.01 0.00 |
| Sn7 | -0.21 0.00 1.38 | -0.22 0.00 1.62 | -0.10 0.00 2.66 | 0.00 2.72 0.00 | 2.63 0.00 -0.04 | 0.00 0.03 0.00 |

They add this to e, in C/m²:

```
-0.021  -0.071   0.111   0.000  -0.065   0.000
 0.000   0.000   0.000  -0.026   0.000  -0.152
-0.168  -0.192   0.070   0.000   0.128   0.000
```

So the whole tensor is:

```
-0.076   0.061  -0.048   0.000  -0.030   0.000
 0.000   0.000   0.000  -0.027   0.000  -0.057
-0.155  -0.237   0.145   0.000   0.036   0.000
```

Its largest entry has a size of 0.24 ± 0.02 C/m². Worked out again, it changes by 0.012 with every frequency raised by 0.04%, as the tests moved the first frozen mode, with its noise added in quadrature.

The same shifts lower the elastic constants by ΛᵀΦ⁻¹Λ/V, from a mean of 263.0 GPa for C₁₁, C₂₂ and C₃₃ with the atoms held to 98.0. At zero field, in GPa, they are:

```
 80.1   26.5   13.3    0.0   -1.3    0.0
 26.5  191.7   12.5    0.1    1.0    0.0
 13.3   12.5   22.3    0.0    0.0    0.0
  0.0    0.1    0.0    2.7    0.0   -0.6
 -1.3    1.0    0.0    0.0    7.4    0.0
  0.0    0.0    0.0   -0.6    0.0   49.3
```

The response to a stress is d = e C⁻¹, in pC/N:

```
 -0.89    0.59   -1.94    0.00   -4.24    0.00
  0.00    0.00   -0.01  -10.45    0.00   -1.29
 -2.89   -1.45    9.01   -0.01    4.54    0.00
```

Over all directions, the largest longitudinal coefficient, the charge on two faces for a force across them, is 9.1 ± 1.4 pC/N, along (0.07, -0.01, 1.00). Worked out again, it changes by 1.39 with every frequency raised by 0.04%, as the tests moved the first frozen mode, with its noise added in quadrature. The strained cells' mesh, cutoff and step weren't tested, and aren't in these error bars. In Kelvin's form, which doubles the shear constants, the lowest eigenvalue of the elastic constants is 5.4 GPa.

The log of the vibrations tells of the spins and the U.

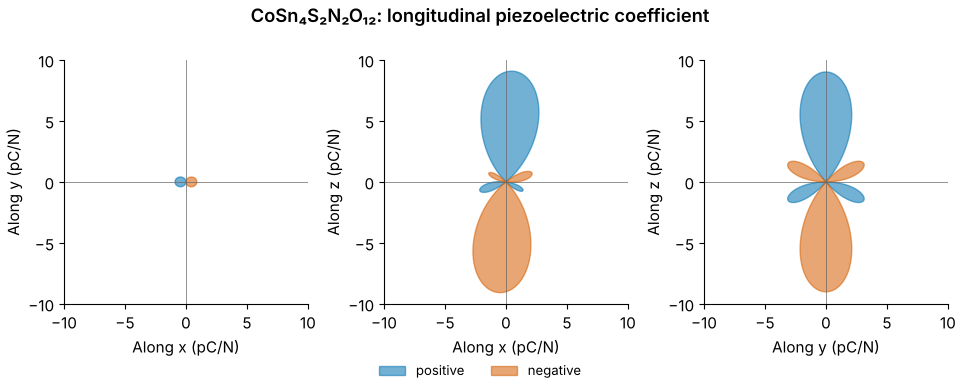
The longitudinal piezoelectric coefficient of polymorph S6 of CoSn4S2N2O12 in the three Cartesian planes. The distance from the centre is its size along that direction, and the colour its sign. A plane that looks empty has almost none.

## Polarisation

The point group m is polar. A polarisation has a meaning only against a non-polar reference, and the nearest centrosymmetric arrangement that was found in this cell needs an atom to move by 3.91 Å, so none is given.

## Second harmonics

The second-harmonic coefficients weren't calculated in these runs, since third-order perturbation theory was used only without spin.

The error bars are numerical, and rounded up. They leave out the functional's own error, which is usually the larger, and all effects of temperature.

These are this log's own runs. The modes and the unstrained crystal's tensors are from those of the earlier logs, whose wall times name their builds.

```
Our DFT code, r²SCAN+rVV10+U with spin, the stress and forces of a strained cell: 42 atoms (Cm at rest), 7×5×2 k-points, 500 eV, 84 s (median of 12 runs) on one NVIDIA H100 GPU
```

## Limits

All values are at 0 K, for a single domain.
